# Local structure and the atoms' vibrations: VCo5F20, polymorph S9

The nominal charges in VCo5F20 are V +5, Co +3 and F -1.

The phonons here are calculated in the learned interatomic potential that was used for the structure search.

Total scattering and X-ray absorption fine structure see distances between atoms, blurred by vibration. Neighbours tend to move together, so the blur is less than their separate motions would give. For two atoms joined by the unit vector d, the mean square relative displacement is σ² = d·U₁·d + d·U₂·d − 2⟨(d·u₁)(d·u₂)⟩, where U is an atom's own mean square displacement and the last term is summed over all the phonons with their phases.

## Polymorph S9

The phonons are the learned potential's, from a supercell of 2990 atoms and a mesh of 12×12×4 wave vectors. Distances are those of its static structure, with no thermal expansion.

### Near contacts

Each row is a set of contacts that symmetry makes equal, in the first shell of its two elements. Two elements are listed if their shortest distance is within 1.25 times the larger of their nearest-neighbour distances. A shell ends at the widest gap in their distances that begins within 1.35 times the shortest. σ² is in Å². The last column is the share of the two atoms' separate motion at 300 K that their moving together removes.

| Pair | Length (Å) | In the primitive cell | σ² at 20 K | σ² at 100 K | σ² at 200 K | σ² at 300 K | σ² at 450 K | σ² at 600 K | Correlation |
| --- | --- | --- | --- | --- | --- | --- | --- | --- | --- |
| V–F | 1.688 | 1 | 0.0015 | 0.0015 | 0.0016 | 0.0016 | 0.0018 | 0.0021 | 91% |
| V–F | 1.712 | 1 | 0.0016 | 0.0016 | 0.0016 | 0.0017 | 0.0019 | 0.0023 | 92% |
| V–F | 1.720 | 1 | 0.0016 | 0.0016 | 0.0017 | 0.0017 | 0.0020 | 0.0023 | 92% |
| V–F | 1.818 | 1 | 0.0023 | 0.0024 | 0.0027 | 0.0031 | 0.0040 | 0.0049 | 81% |
| V–F | 1.839 | 1 | 0.0024 | 0.0025 | 0.0028 | 0.0033 | 0.0042 | 0.0052 | 79% |
| V–F | 1.946 | 1 | 0.0029 | 0.0029 | 0.0034 | 0.0042 | 0.0055 | 0.0070 | 77% |
| Co–F | 1.709 | 1 | 0.0016 | 0.0016 | 0.0016 | 0.0017 | 0.0020 | 0.0023 | 91% |
| Co–F | 1.717 | 1 | 0.0017 | 0.0017 | 0.0017 | 0.0018 | 0.0021 | 0.0025 | 91% |
| Co–F | 1.813 | 1 | 0.0024 | 0.0025 | 0.0028 | 0.0033 | 0.0042 | 0.0053 | 79% |
| Co–F | 1.834 | 1 | 0.0024 | 0.0025 | 0.0027 | 0.0032 | 0.0042 | 0.0052 | 75% |
| Co–F | 1.838 | 1 | 0.0024 | 0.0025 | 0.0028 | 0.0032 | 0.0042 | 0.0052 | 75% |
| Co–F | 1.867 | 1 | 0.0029 | 0.0031 | 0.0039 | 0.0049 | 0.0067 | 0.0086 | 69% |
| Co–F | 1.879 | 1 | 0.0030 | 0.0032 | 0.0041 | 0.0052 | 0.0071 | 0.0091 | 68% |
| Co–F | 1.882 | 1 | 0.0024 | 0.0025 | 0.0027 | 0.0032 | 0.0041 | 0.0051 | 76% |
| Co–F | 1.888 | 1 | 0.0030 | 0.0033 | 0.0041 | 0.0052 | 0.0070 | 0.0090 | 64% |
| Co–F | 1.890 | 1 | 0.0028 | 0.0029 | 0.0034 | 0.0042 | 0.0056 | 0.0071 | 73% |
| Co–F | 1.898 | 1 | 0.0027 | 0.0027 | 0.0031 | 0.0037 | 0.0049 | 0.0062 | 72% |
| Co–F | 1.901 | 1 | 0.0026 | 0.0027 | 0.0031 | 0.0037 | 0.0049 | 0.0061 | 72% |
| Co–F | 1.903 | 1 | 0.0026 | 0.0026 | 0.0029 | 0.0035 | 0.0046 | 0.0057 | 71% |
| Co–F | 1.903 | 1 | 0.0032 | 0.0036 | 0.0046 | 0.0060 | 0.0083 | 0.0107 | 61% |
| Co–F | 1.908 | 1 | 0.0026 | 0.0027 | 0.0030 | 0.0036 | 0.0048 | 0.0060 | 75% |
| Co–F | 1.909 | 1 | 0.0029 | 0.0030 | 0.0036 | 0.0044 | 0.0059 | 0.0075 | 77% |
| Co–F | 1.917 | 1 | 0.0030 | 0.0032 | 0.0039 | 0.0049 | 0.0066 | 0.0084 | 68% |
| Co–F | 1.925 | 1 | 0.0027 | 0.0028 | 0.0032 | 0.0039 | 0.0051 | 0.0065 | 71% |
| Co–F | 1.926 | 1 | 0.0031 | 0.0033 | 0.0040 | 0.0051 | 0.0069 | 0.0088 | 64% |
| Co–F | 1.928 | 1 | 0.0032 | 0.0035 | 0.0043 | 0.0056 | 0.0076 | 0.0098 | 60% |
| Co–F | 1.939 | 1 | 0.0028 | 0.0029 | 0.0033 | 0.0041 | 0.0054 | 0.0069 | 71% |
| Co–F | 1.944 | 1 | 0.0032 | 0.0034 | 0.0043 | 0.0055 | 0.0075 | 0.0097 | 67% |
| Co–F | 1.958 | 1 | 0.0030 | 0.0031 | 0.0037 | 0.0046 | 0.0062 | 0.0079 | 66% |
| Co–F | 1.959 | 1 | 0.0030 | 0.0031 | 0.0036 | 0.0045 | 0.0060 | 0.0077 | 68% |
| Co–F | 1.991 | 1 | 0.0031 | 0.0033 | 0.0040 | 0.0050 | 0.0068 | 0.0087 | 58% |
| Co–F | 2.020 | 1 | 0.0041 | 0.0046 | 0.0064 | 0.0087 | 0.0123 | 0.0160 | 53% |
| Co–F | 2.025 | 1 | 0.0036 | 0.0040 | 0.0053 | 0.0069 | 0.0097 | 0.0126 | 63% |
| Co–F | 2.038 | 1 | 0.0035 | 0.0037 | 0.0047 | 0.0060 | 0.0083 | 0.0107 | 59% |
| Co–F | 2.074 | 1 | 0.0041 | 0.0048 | 0.0066 | 0.0089 | 0.0126 | 0.0165 | 45% |
| Co–F | 2.123 | 1 | 0.0042 | 0.0047 | 0.0064 | 0.0085 | 0.0120 | 0.0157 | 45% |

Where a shell is narrow, a measurement sees its thermal σ² and the static variance of its lengths added together. By kind, and split at any gap of over 0.2 Å, these are:

| Pair | Contacts in the primitive cell | Mean length (Å) | Static variance (Å²) | Thermal σ² at 20 K (Å²) | At 300 K | Range of lengths (Å) | Range of σ² at 300 K |
| --- | --- | --- | --- | --- | --- | --- | --- |
| V–F | 6 | 1.787 | 0.0081 | 0.0021 | 0.0026 | 1.688 to 1.946 | 0.0016 to 0.0042 |
| Co–F | 30 | 1.917 | 0.0077 | 0.0029 | 0.0048 | 1.709 to 2.123 | 0.0017 to 0.0089 |

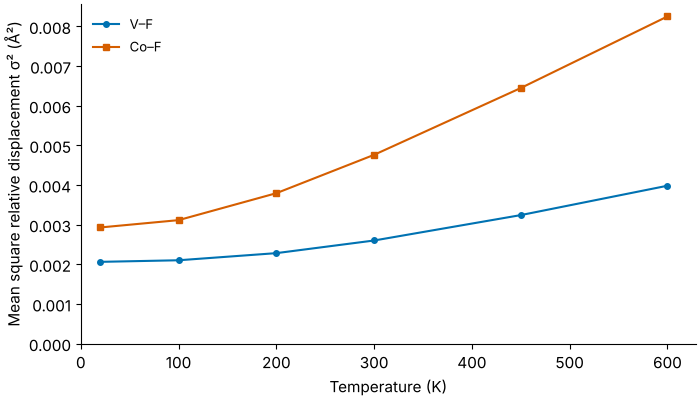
The mean σ² of each kind of near contact in S9. A stiff bond has a small value that rises slowly.

### Pair distribution

Every pair within 13.5 Å adds a Gaussian of variance σ² at its distance. With ρᵢⱼ(r) the pairs of two elements per Å and per atom, each counted from both of its atoms, ρ the atoms per Å³ and w an element's weight, G(r) = Σ wᵢ·wⱼ·ρᵢⱼ(r)/(⟨w⟩²·r) − 4πr·ρ. Here ρ = 1/11.801. For X-rays w is taken as the atomic number, and for neutrons it is the natural element's scattering length in pymatgen's table. That length is negative for V, whose pairs with the other elements give negative peaks. At 300 K, in 1/Å²:

| r (Å) | X-rays | neutrons |
| --- | --- | --- |
| 1.20 | −1.28 | −1.28 |
| 1.30 | −1.38 | −1.38 |
| 1.40 | −1.49 | −1.49 |
| 1.50 | −1.60 | −1.60 |
| 1.60 | −1.59 | −1.69 |
| 1.70 | 1.14 | −1.35 |
| 1.80 | 2.09 | −0.63 |
| 1.90 | 5.70 | 0.97 |
| 2.00 | 2.09 | −0.45 |
| 2.10 | −0.98 | −1.71 |
| 2.20 | −2.00 | −2.17 |
| 2.30 | −2.28 | −2.07 |
| 2.40 | −1.98 | −0.92 |
| 2.50 | −1.27 | 1.34 |
| 2.60 | −0.27 | 4.43 |
| 2.70 | 0.34 | 6.38 |
| 2.80 | −0.18 | 5.09 |
| 2.90 | −1.18 | 2.40 |
| 3.00 | −1.77 | 0.56 |
| 3.10 | −1.69 | −0.54 |
| 3.20 | −2.06 | −1.47 |
| 3.30 | −2.02 | −2.10 |
| 3.40 | −0.80 | −2.13 |
| 3.50 | 2.75 | −1.91 |
| 3.60 | 6.22 | −1.10 |
| 3.70 | 3.58 | −0.76 |
| 3.80 | 0.62 | −0.62 |
| 3.90 | −0.85 | −0.55 |
| 4.00 | −1.91 | −1.10 |
| 4.10 | −2.27 | −1.72 |
| 4.20 | −1.73 | −1.93 |
| 4.30 | −0.64 | −1.63 |
| 4.40 | 0.55 | −0.87 |
| 4.50 | 1.58 | 0.22 |
| 4.60 | 1.95 | 1.31 |
| 4.70 | 1.51 | 2.16 |
| 4.80 | 1.03 | 2.84 |
| 4.90 | 0.44 | 3.02 |
| 5.00 | −0.43 | 2.48 |
| 5.10 | −0.62 | 1.89 |
| 5.20 | 0.10 | 1.92 |
| 5.30 | 1.41 | 2.07 |
| 5.40 | 1.87 | 1.29 |
| 5.50 | 0.96 | −0.40 |
| 5.60 | −0.34 | −1.92 |
| 5.70 | −0.76 | −2.53 |
| 5.80 | −0.74 | −2.66 |
| 5.90 | −0.71 | −2.62 |
| 6.00 | −0.70 | −2.30 |
| 6.10 | −1.23 | −1.82 |
| 6.20 | −2.19 | −1.40 |
| 6.30 | −2.54 | −1.07 |
| 6.40 | −1.83 | −0.68 |
| 6.50 | −0.53 | −0.28 |
| 6.60 | 0.31 | −0.04 |
| 6.70 | 0.19 | 0.23 |
| 6.80 | −0.04 | 0.76 |
| 6.90 | 0.20 | 1.42 |
| 7.00 | 1.03 | 2.18 |
| 7.10 | 2.67 | 3.15 |
| 7.20 | 3.57 | 3.80 |
| 7.30 | 2.12 | 3.37 |
| 7.40 | 0.30 | 2.22 |
| 7.50 | −0.84 | 0.80 |
| 7.60 | −1.26 | −0.66 |
| 7.70 | −0.87 | −1.79 |
| 7.80 | −0.56 | −2.39 |
| 7.90 | −0.93 | −2.56 |
| 8.00 | −1.41 | −2.67 |

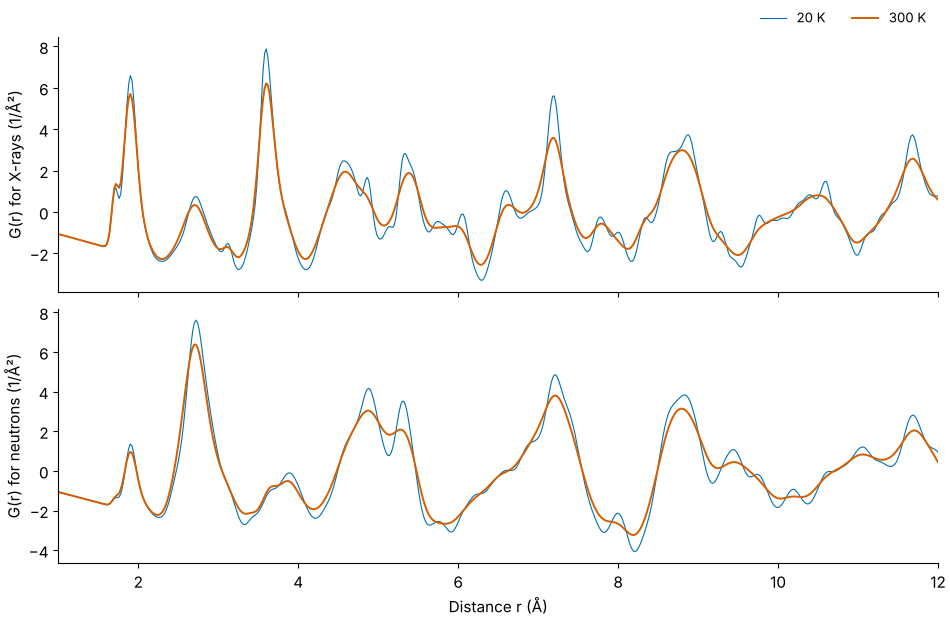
The reduced pair distribution function of S9 at 20 and 300 K, weighted for X-rays and for neutrons. The peaks' widths come from harmonic vibration alone, with no instrument's blur.

### Kinetic energies and isotopes

An atom's kinetic energy K is half of its share of every mode's energy, and its mean force constant is its mass times its mean square angular frequency. K exceeds the classical 3kT/2 by an amount that, when hot, goes as the force constant over the mass, so among one element's sites the stiffest draws the heavy isotopes most. Modes too soft to count elsewhere are given their classical energy here. For a nominal isotope one unit heavier than the element's mean mass m, whether or not it has one, ln β = (K/kT − 3/2)/(m + 1), to first order in the mass. For the first site below at 300 K that is (47.966/25.852 − 1.5)/(19.00 + 1) = 17.77×10⁻³. Between two phases at equilibrium the difference of their 1000 ln β is the vibrational part of the fractionation, per thousand. In the heaviest elements the nucleus's size matters more.

| Element | Atoms | Nearest neighbour (Å) | K at 20 K (meV) | K at 300 K | K at 600 K | Force constant (N/m) | 1000 ln β at 300 K | At 600 K |
| --- | --- | --- | --- | --- | --- | --- | --- | --- |
| F | 1 | 1.818 | 30.428 | 47.966 | 82.440 | 151 | 17.77 | 4.72 |
| F | 1 | 1.834 | 29.189 | 47.358 | 82.114 | 140 | 16.60 | 4.41 |
| F | 1 | 1.838 | 28.809 | 47.203 | 82.035 | 138 | 16.30 | 4.33 |
| F | 1 | 1.908 | 29.697 | 47.556 | 82.198 | 143 | 16.98 | 4.49 |
| F | 1 | 1.813 | 27.980 | 46.724 | 81.771 | 130 | 15.37 | 4.08 |
| F | 1 | 1.991 | 29.302 | 46.696 | 81.694 | 127 | 15.32 | 4.00 |
| F | 1 | 1.867 | 28.342 | 46.806 | 81.796 | 130 | 15.53 | 4.10 |
| F | 1 | 1.882 | 29.890 | 47.758 | 82.333 | 147 | 17.37 | 4.62 |
| F | 1 | 1.688 | 31.889 | 50.778 | 84.294 | 213 | 23.21 | 6.52 |
| F | 1 | 1.712 | 30.496 | 49.938 | 83.776 | 196 | 21.59 | 6.02 |
| F | 1 | 1.839 | 30.990 | 48.214 | 82.562 | 154 | 18.25 | 4.84 |
| F | 1 | 1.898 | 28.675 | 46.897 | 81.839 | 132 | 15.70 | 4.14 |
| F | 1 | 1.901 | 28.732 | 46.956 | 81.879 | 133 | 15.82 | 4.18 |
| F | 1 | 1.709 | 28.022 | 48.686 | 83.073 | 173 | 19.17 | 5.34 |
| F | 1 | 1.903 | 27.985 | 46.528 | 81.639 | 125 | 14.99 | 3.95 |
| F | 1 | 1.890 | 31.185 | 47.956 | 82.393 | 149 | 17.75 | 4.68 |
| F | 1 | 1.888 | 27.776 | 46.470 | 81.613 | 125 | 14.88 | 3.92 |
| F | 1 | 1.879 | 28.668 | 46.985 | 81.900 | 134 | 15.87 | 4.20 |
| F | 1 | 1.717 | 27.447 | 48.266 | 82.809 | 165 | 18.35 | 5.08 |
| F | 1 | 1.720 | 31.194 | 50.018 | 83.788 | 196 | 21.74 | 6.03 |
| V | 1 | 1.688 | 36.829 | 53.584 | 85.869 | 704 | 11.03 | 3.10 |
| Co | 1 | 1.867 | 25.720 | 45.569 | 81.114 | 338 | 4.38 | 1.15 |
| Co | 1 | 1.834 | 25.491 | 45.647 | 81.172 | 344 | 4.43 | 1.17 |
| Co | 1 | 1.813 | 25.399 | 45.579 | 81.131 | 340 | 4.39 | 1.15 |
| Co | 1 | 1.717 | 24.806 | 45.734 | 81.275 | 357 | 4.49 | 1.20 |
| Co | 1 | 1.709 | 24.379 | 45.774 | 81.329 | 363 | 4.52 | 1.22 |

## Limits

As a test, six supercells were drawn from the harmonic phonons' own distribution of displacements, with zero-point motion. This is the rms force that the harmonic constants miss in them, as a share of the whole, at the first of 100, 300 and 600 K where it passes 40%. The test's supercell is smaller than the phonons', and has harmonic constants of its own. A large share need not shift an element's mean frequency much.

| T (K) | All atoms of S9 | F | V | Co |
| --- | --- | --- | --- | --- |
| 600 | 43% | 43% | 37% | 45% |

The motion is harmonic, so the peaks are symmetric. These values have no error bar of their own. The potential has no spins, so magnetic order, its heat capacity and its coupling to the lattice are left out. In S9 43% of the rms force at 600 K isn't harmonic, so its values at that temperature and above are rough. No separate long-range electric term is added to the phonons, so the splitting of longitudinal from transverse optical modes is missing at Γ and rough near it.
